# The search for the structures of KSe5Br3N4O3

The nominal charges in KSe5Br3N4O3 are K +1, Se +4, Br -1, N -3 and O -2. A search relaxed 39982 starts, in cells of up to 64 atoms, and found 4800 distinct states, numbered from the lowest. These energies come from a learned interatomic potential, not from DFT, and are for static structures at zero pressure. They are in meV per atom above the lowest state. A structure is given by its space group, its conventional cell in Å and degrees, and one atom of each site, with its Wyckoff position and fractional coordinates. Wave vectors and meshes refer to the primitive cell that was calculated, which isn't always the one printed. An atom's neighbours are those within 1.2 times the distance of its nearest, with each distance scaled by the two atoms' covalent radii, and any within the sum of those radii.

## The course of the search

Of the states, 31 lie within 5 meV/atom of the lowest, 188 within 10, 1448 within 25, 3031 within 50 and 3518 within 100. After the first search, 3 more lineages each began from starts of their own, and then all were merged. Before the merger the first search ended at +3.0 meV/atom, and the others at +15.2, +6.5 and +4.5. No start reached the lowest state directly: it came from changing or reordering another, so a lower state may well exist. Within 50 meV/atom of it, starts reached 3028 states, 2447 of them only once and 115 twice. By the Chao1 estimate about 25799 more in that range were missed.

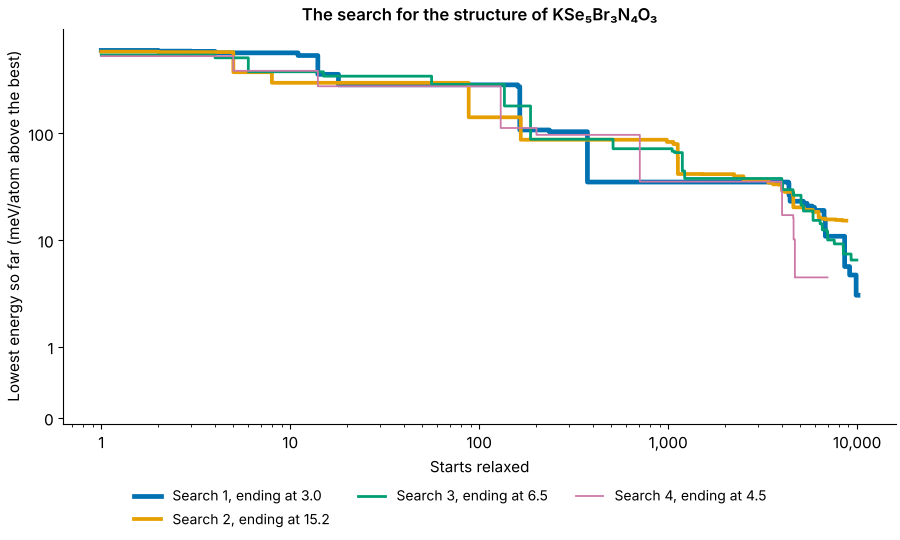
The lowest energy against the number of starts in 4 independent searches, which ended at 3.0, 15.2, 6.5 and 4.5 meV/atom above the lowest state. They were then merged, and 3,960 more starts, not shown, lowered it by 3.0 meV/atom. The energy axis is linear up to 1 meV/atom and logarithmic above.

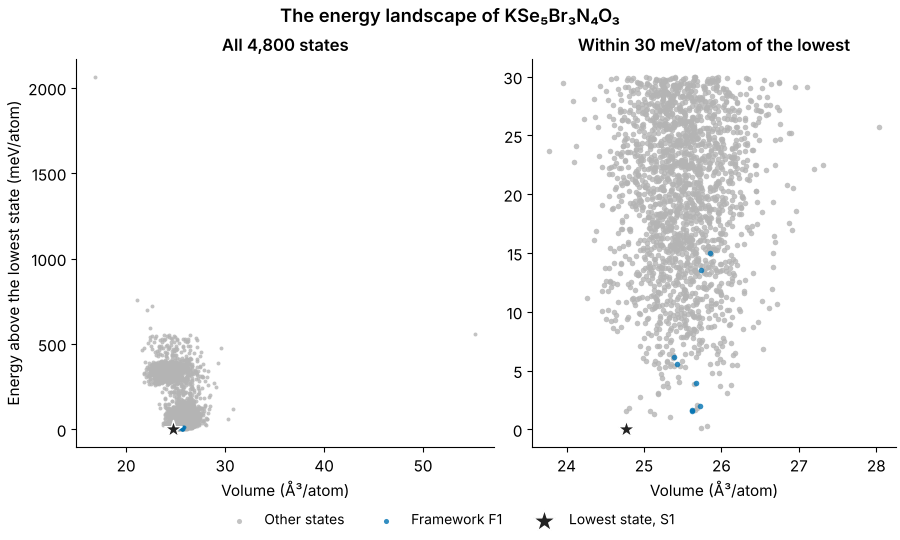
The energy and volume of the 4,800 states that the search relaxed fully, of which 1,977 lie within 30 meV/atom of the lowest. The lowest, S1, has space group P1 and 24.77 Å³/atom. Only the lower starts were followed to the end, so high states are under-counted. A framework's colour marks any state that loosely matches its geometry, in a cell of any size.

## The low-lying structures

S1, with 64 atoms in the cell that was calculated:
P1; a 7.651, b 11.193, c 19.888, α 80.0, β 85.7, γ 71.0
K 0.234 0.164 0.053
K 0.957 0.830 0.072
K 0.233 0.165 0.553
K 0.956 0.830 0.572
Se 0.669 0.863 0.439
Se 0.047 0.122 0.413
Se 0.750 0.134 0.114
Se 0.445 0.596 0.108
Se 0.551 0.381 0.007
Se 0.455 0.124 0.305
Se 0.218 0.029 0.326
Se 0.582 0.083 0.413
Se 0.470 0.907 0.167
Se 0.683 0.869 0.249
Se 0.670 0.864 0.939
Se 0.047 0.123 0.913
Se 0.749 0.134 0.614
Se 0.444 0.596 0.608
Se 0.550 0.381 0.507
Se 0.455 0.125 0.805
Se 0.219 0.029 0.826
Se 0.582 0.083 0.913
Se 0.469 0.908 0.667
Se 0.682 0.870 0.749
Br 0.973 0.807 0.385
Br 0.844 0.312 0.354
Br 0.272 0.793 0.219
Br 0.562 0.424 0.200
Br 0.881 0.669 0.225
Br 0.325 0.880 0.011
Br 0.974 0.808 0.884
Br 0.844 0.312 0.854
Br 0.271 0.793 0.719
Br 0.560 0.424 0.700
Br 0.881 0.669 0.725
Br 0.325 0.880 0.511
N 0.458 0.639 0.378
N 0.258 0.404 0.386
N 0.216 0.478 0.340
N 0.607 0.627 0.375
N 0.104 0.377 0.203
N 0.944 0.569 0.026
N 0.995 0.470 0.016
N 0.114 0.309 0.168
N 0.608 0.627 0.876
N 0.258 0.405 0.886
N 0.213 0.477 0.841
N 0.460 0.638 0.877
N 0.102 0.377 0.702
N 0.944 0.569 0.526
N 0.994 0.469 0.516
N 0.113 0.309 0.668
O 0.971 0.059 0.108
O 0.646 0.053 0.078
O 0.235 0.602 0.101
O 0.394 0.338 0.055
O 0.756 0.268 0.036
O 0.572 0.518 0.040
O 0.970 0.059 0.608
O 0.645 0.053 0.578
O 0.234 0.602 0.601
O 0.393 0.339 0.555
O 0.755 0.269 0.536
O 0.571 0.518 0.541
K has 5 or 6 Br/N/O at 2.63–3.77 Å (uncounted ones from 3.24); Se has 0 to 3 Br/O at 1.60–2.87 Å (uncounted ones from 1.97); N–N contacts of 1.10 Å; Se–Se contacts of 2.28–2.36 Å.
Volume 24.77 Å³/atom. Energy 0.0 meV/atom.
By those neighbours, the K polyhedra share corners and edges with one another and form chains; the Se polyhedra share corners with one another and form isolated groups. All the bonds between cations and anions together form isolated groups and sheets.

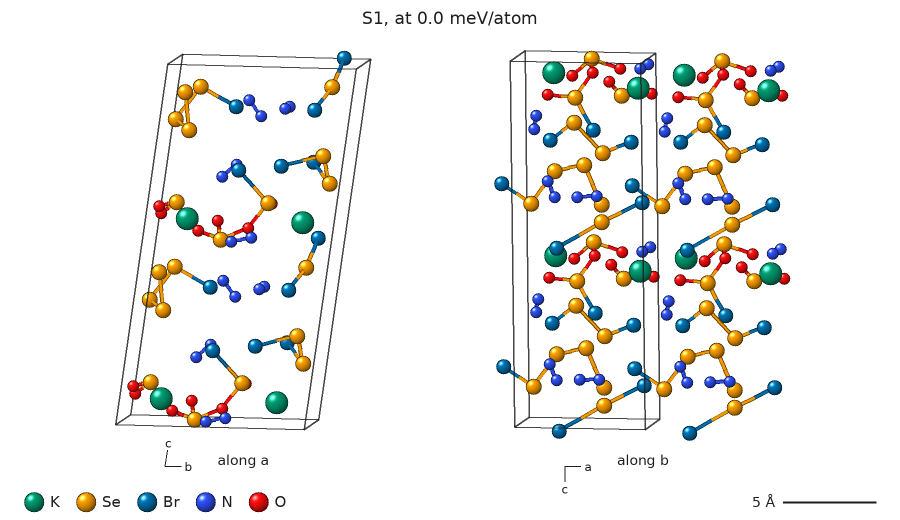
S1, at 0.0 meV/atom, seen along a (left) and along b (right), with its conventional cell outlined. The bonds of K are left out.

S2, with 64 atoms in the cell that was calculated:
P1; a 10.088, b 13.689, c 13.924, α 119.2, β 96.4, γ 94.7
K 0.910 0.248 0.313
K 0.747 0.928 0.897
K 0.912 0.248 0.814
K 0.748 0.928 0.396
Se 0.112 0.761 0.391
Se 0.072 0.060 0.125
Se 0.745 0.210 0.521
Se 0.772 0.601 0.773
Se 0.971 0.434 0.671
Se 0.166 0.011 0.355
Se 0.242 0.998 0.198
Se 0.035 0.828 0.777
Se 0.601 0.024 0.172
Se 0.625 0.845 0.630
Se 0.111 0.761 0.892
Se 0.072 0.059 0.624
Se 0.745 0.210 0.020
Se 0.771 0.602 0.273
Se 0.970 0.434 0.171
Se 0.166 0.010 0.855
Se 0.242 0.996 0.697
Se 0.035 0.828 0.276
Se 0.601 0.023 0.671
Se 0.624 0.846 0.130
Br 0.278 0.652 0.804
Br 0.188 0.249 0.182
Br 0.461 0.000 0.512
Br 0.573 0.464 0.679
Br 0.441 0.795 0.699
Br 0.900 0.848 0.550
Br 0.279 0.652 0.303
Br 0.188 0.247 0.681
Br 0.460 0.002 0.013
Br 0.572 0.464 0.180
Br 0.440 0.795 0.197
Br 0.901 0.850 0.052
N 0.420 0.529 0.459
N 0.191 0.304 0.450
N 0.296 0.317 0.490
N 0.523 0.562 0.459
N 0.525 0.297 0.342
N 0.116 0.607 0.511
N 0.075 0.530 0.510
N 0.632 0.307 0.333
N 0.424 0.529 0.960
N 0.194 0.303 0.949
N 0.299 0.314 0.988
N 0.526 0.562 0.958
N 0.526 0.296 0.839
N 0.117 0.606 0.010
N 0.075 0.529 0.009
N 0.633 0.307 0.832
O 0.812 0.151 0.088
O 0.753 0.127 0.389
O 0.735 0.704 0.755
O 0.897 0.322 0.541
O 0.905 0.414 0.262
O 0.871 0.537 0.665
O 0.813 0.151 0.588
O 0.753 0.127 0.888
O 0.734 0.704 0.253
O 0.898 0.321 0.042
O 0.905 0.414 0.762
O 0.870 0.537 0.164
K has 6 or 7 Br/N/O at 2.70–3.59 Å (uncounted ones from 3.56); Se has 0 to 3 Br/O at 1.61–2.87 Å (uncounted ones from 1.97); N–N contacts of 1.10 Å; Se–Se contacts of 2.26–2.38 Å.
Volume 25.74 Å³/atom. Energy +0.1 meV/atom.
By those neighbours, the K polyhedra share corners with one another and form chains; the Se polyhedra share corners with one another and form isolated groups. All the bonds between cations and anions together form isolated groups and sheets.

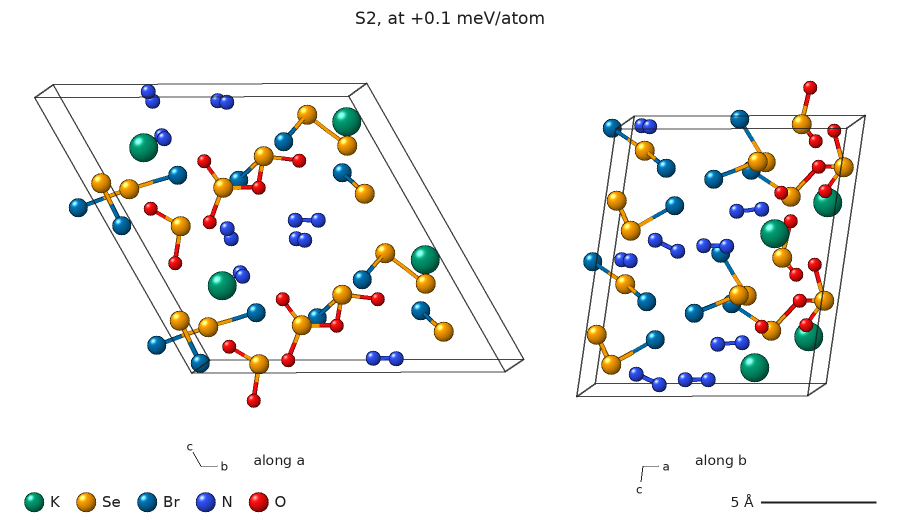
S2, at +0.1 meV/atom, seen along a (left) and along b (right), with its conventional cell outlined. The bonds of K are left out.

S3, with 32 atoms in the cell that was calculated:
P1; a 6.968, b 10.860, c 11.608, α 73.3, β 81.6, γ 80.7
K 0.567 0.895 0.805
K 0.047 0.820 0.094
Se 0.222 0.070 0.183
Se 0.776 0.098 0.909
Se 0.114 0.749 0.822
Se 0.029 0.751 0.460
Se 0.071 0.972 0.572
Se 0.374 0.357 0.944
Se 0.678 0.255 0.009
Se 0.196 0.181 0.984
Se 0.630 0.583 0.024
Se 0.458 0.610 0.197
Br 0.960 0.181 0.288
Br 0.954 0.213 0.726
Br 0.951 0.512 0.076
Br 0.222 0.573 0.578
Br 0.356 0.403 0.286
Br 0.563 0.895 0.104
N 0.799 0.419 0.432
N 0.478 0.164 0.649
N 0.470 0.269 0.609
N 0.812 0.516 0.440
N 0.673 0.554 0.699
N 0.633 0.951 0.395
N 0.509 0.018 0.420
N 0.667 0.649 0.716
O 0.926 0.831 0.879
O 0.294 0.739 0.902
O 0.099 0.743 0.324
O 0.213 0.889 0.687
O 0.856 0.926 0.616
O 0.165 0.874 0.466
K has 5 or 7 Br/N/O at 2.61–3.58 Å; Se has 0 to 3 Br/O at 1.60–2.41 Å (uncounted ones from 1.97); N–N contacts of 1.10 Å; Se–Se contacts of 2.26–2.34 Å.
Volume 25.81 Å³/atom. Energy +0.3 meV/atom.
By those neighbours, the K polyhedra share corners and edges with one another and form chains; the Se polyhedra share corners with one another and form isolated groups. All the bonds between cations and anions together form isolated groups and sheets.

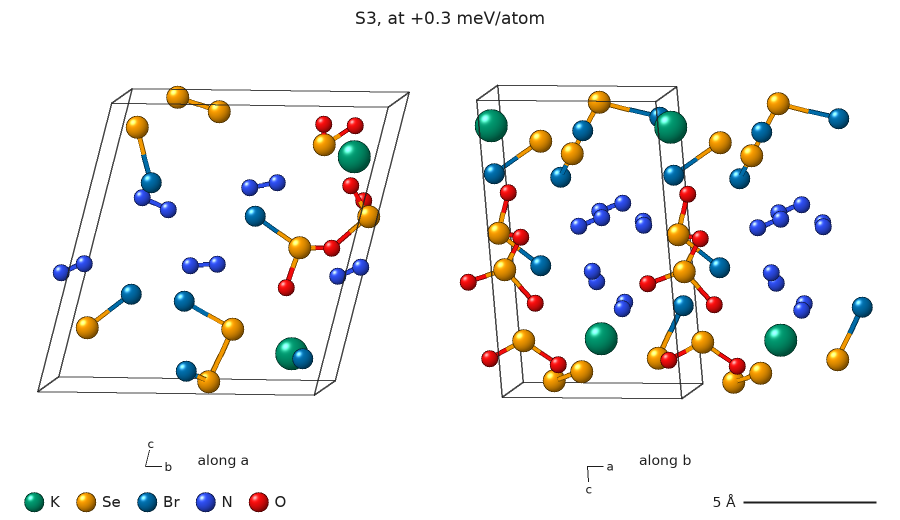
S3, at +0.3 meV/atom, seen along a (left) and along b (right), with its conventional cell outlined. The bonds of K are left out.

S4, with 32 atoms in the cell that was calculated:
P1; a 7.826, b 9.617, c 10.923, α 82.8, β 89.5, γ 83.8
K 0.329 0.832 0.917
K 0.825 0.157 0.854
Se 0.535 0.199 0.096
Se 0.069 0.912 0.160
Se 0.828 0.807 0.838
Se 0.109 0.417 0.768
Se 0.003 0.538 0.013
Se 0.460 0.925 0.342
Se 0.177 0.030 0.305
Se 0.575 0.958 0.145
Se 0.439 0.191 0.675
Se 0.590 0.236 0.501
Br 0.781 0.269 0.192
Br 0.979 0.714 0.283
Br 0.284 0.005 0.638
Br 0.120 0.639 0.634
Br 0.829 0.067 0.533
Br 0.209 0.172 0.959
N 0.044 0.376 0.398
N 0.463 0.620 0.159
N 0.453 0.544 0.242
N 0.183 0.360 0.418
N 0.681 0.596 0.498
N 0.563 0.447 0.830
N 0.525 0.556 0.849
N 0.655 0.653 0.578
O 0.989 0.898 0.855
O 0.656 0.905 0.876
O 0.997 0.330 0.688
O 0.848 0.679 0.994
O 0.186 0.591 0.971
O 0.942 0.469 0.872
K has 5 or 7 Br/N/O at 2.67–3.70 Å (uncounted ones from 3.26); Se has 0 to 3 Br/O at 1.61–2.45 Å (uncounted ones from 1.97); N–N contacts of 1.10 Å; Se–Se contacts of 2.25–2.35 Å.
Volume 25.34 Å³/atom. Energy +1.0 meV/atom.
By those neighbours, the K polyhedra share corners and edges with one another and form chains; the Se polyhedra share corners with one another and form isolated groups. All the bonds between cations and anions together form isolated groups and sheets.

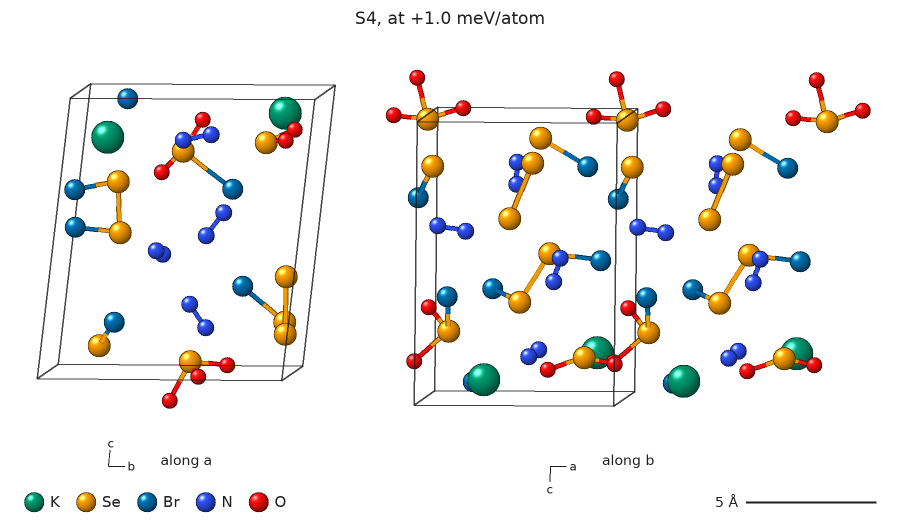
S4, at +1.0 meV/atom, seen along a (left) and along b (right), with its conventional cell outlined. The bonds of K are left out.

S5, with 32 atoms in the cell that was calculated:
P1; a 7.120, b 11.075, c 11.422, α 70.6, β 76.9, γ 73.1
K 0.433 0.171 0.103
K 0.019 0.848 0.186
Se 0.815 0.800 0.935
Se 0.168 0.110 0.904
Se 0.880 0.152 0.241
Se 0.758 0.557 0.283
Se 0.886 0.428 0.043
Se 0.601 0.060 0.670
Se 0.321 0.979 0.774
Se 0.777 0.022 0.834
Se 0.386 0.005 0.426
Se 0.549 0.793 0.441
Br 0.066 0.701 0.796
Br 0.000 0.304 0.771
Br 0.061 0.984 0.513
Br 0.856 0.355 0.444
Br 0.621 0.711 0.650
Br 0.510 0.843 0.159
N 0.142 0.593 0.526
N 0.463 0.355 0.840
N 0.448 0.416 0.743
N 0.113 0.672 0.439
N 0.360 0.403 0.339
N 0.310 0.663 0.039
N 0.416 0.585 0.002
N 0.367 0.332 0.289
O 0.096 0.080 0.181
O 0.727 0.063 0.249
O 0.961 0.607 0.231
O 0.793 0.290 0.087
O 0.103 0.378 0.086
O 0.720 0.495 0.170
K has 7 Br/N/O at 2.68–3.72 Å; Se has 0 to 3 Br/O at 1.61–2.41 Å (uncounted ones from 1.99); N–N contacts of 1.10 Å; Se–Se contacts of 2.26–2.35 Å.
Volume 25.14 Å³/atom. Energy +1.3 meV/atom.
By those neighbours, the K polyhedra share corners and edges with one another and form chains; the Se polyhedra share corners with one another and form isolated groups. All the bonds between cations and anions together form isolated groups and sheets.

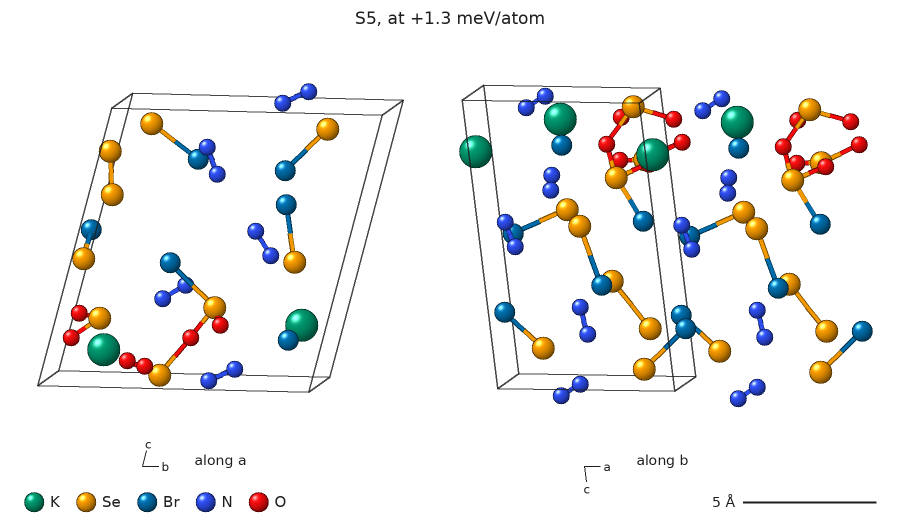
S5, at +1.3 meV/atom, seen along a (left) and along b (right), with its conventional cell outlined. The bonds of K are left out.

S6, with 64 atoms in the cell that was calculated:
P1; a 7.691, b 10.786, c 20.460, α 78.1, β 83.2, γ 73.0
K 0.261 0.174 0.041
K 0.894 0.840 0.063
K 0.229 0.160 0.555
K 0.945 0.818 0.572
Se 0.664 0.862 0.441
Se 0.055 0.128 0.419
Se 0.756 0.146 0.115
Se 0.531 0.597 0.116
Se 0.602 0.418 0.004
Se 0.465 0.133 0.309
Se 0.223 0.034 0.333
Se 0.587 0.089 0.414
Se 0.463 0.920 0.175
Se 0.681 0.882 0.250
Se 0.624 0.850 0.940
Se 0.016 0.112 0.922
Se 0.740 0.125 0.615
Se 0.429 0.592 0.614
Se 0.559 0.385 0.511
Se 0.409 0.108 0.804
Se 0.173 0.005 0.839
Se 0.552 0.074 0.904
Se 0.442 0.902 0.668
Se 0.641 0.861 0.750
Br 0.961 0.812 0.382
Br 0.871 0.326 0.362
Br 0.266 0.796 0.230
Br 0.647 0.428 0.210
Br 0.882 0.682 0.223
Br 0.302 0.866 0.024
Br 0.919 0.788 0.878
Br 0.825 0.304 0.862
Br 0.228 0.788 0.720
Br 0.538 0.410 0.702
Br 0.840 0.659 0.724
Br 0.320 0.875 0.514
N 0.439 0.655 0.390
N 0.287 0.422 0.382
N 0.229 0.486 0.336
N 0.579 0.631 0.367
N 0.160 0.379 0.196
N 0.075 0.574 0.025
N 0.080 0.474 0.018
N 0.190 0.308 0.162
N 0.494 0.608 0.851
N 0.205 0.393 0.878
N 0.190 0.477 0.835
N 0.394 0.646 0.890
N 0.077 0.364 0.705
N 0.957 0.560 0.523
N 0.011 0.459 0.512
N 0.093 0.301 0.667
O 0.969 0.067 0.103
O 0.636 0.076 0.080
O 0.465 0.490 0.075
O 0.458 0.346 0.990
O 0.775 0.299 0.046
O 0.711 0.623 0.073
O 0.958 0.052 0.608
O 0.640 0.043 0.579
O 0.226 0.588 0.604
O 0.397 0.334 0.555
O 0.756 0.271 0.540
O 0.571 0.524 0.547
K has 4 or 6 Br/N/O at 2.57–3.37 Å (uncounted ones from 3.10); Se has 0 to 3 Br/O at 1.60–2.86 Å (uncounted ones from 1.96); N–N contacts of 1.10 Å; Se–Se contacts of 2.28–2.36 Å.
Volume 24.76 Å³/atom. Energy +1.5 meV/atom.
By those neighbours, the K polyhedra share corners and edges with one another and form isolated groups and chains; the Se polyhedra share corners with one another and form isolated groups. All the bonds between cations and anions together form isolated groups, chains and sheets.

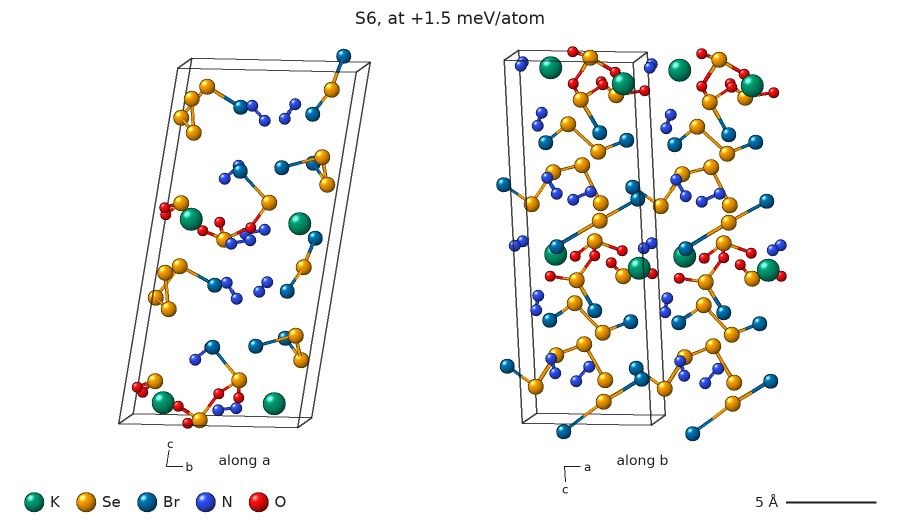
S6, at +1.5 meV/atom, seen along a (left) and along b (right), with its conventional cell outlined. The bonds of K are left out.

S7, with 64 atoms in the cell that was calculated:
P1; a 7.842, b 11.106, c 19.684, α 81.5, β 85.5, γ 71.3
K 0.224 0.167 0.057
K 0.946 0.839 0.063
K 0.183 0.174 0.552
K 0.966 0.819 0.574
Se 0.650 0.862 0.445
Se 0.100 0.046 0.371
Se 0.731 0.146 0.106
Se 0.427 0.607 0.107
Se 0.525 0.391 0.002
Se 0.487 0.168 0.332
Se 0.185 0.226 0.371
Se 0.621 0.077 0.437
Se 0.455 0.919 0.174
Se 0.667 0.888 0.252
Se 0.649 0.866 0.940
Se 0.030 0.130 0.912
Se 0.753 0.118 0.627
Se 0.443 0.589 0.602
Se 0.562 0.349 0.512
Se 0.440 0.123 0.806
Se 0.204 0.031 0.826
Se 0.562 0.086 0.915
Se 0.468 0.907 0.663
Se 0.665 0.868 0.750
Br 0.958 0.790 0.397
Br 0.929 0.113 0.270
Br 0.273 0.799 0.228
Br 0.552 0.433 0.196
Br 0.878 0.698 0.221
Br 0.316 0.883 0.012
Br 0.948 0.812 0.885
Br 0.835 0.316 0.852
Br 0.271 0.792 0.713
Br 0.557 0.429 0.697
Br 0.866 0.668 0.723
Br 0.304 0.895 0.503
N 0.663 0.584 0.363
N 0.298 0.501 0.387
N 0.246 0.529 0.335
N 0.764 0.491 0.379
N 0.098 0.402 0.203
N 0.927 0.571 0.029
N 0.975 0.469 0.021
N 0.118 0.329 0.169
N 0.570 0.630 0.869
N 0.231 0.415 0.883
N 0.200 0.490 0.839
N 0.423 0.655 0.877
N 0.115 0.377 0.708
N 0.934 0.558 0.536
N 0.992 0.461 0.522
N 0.109 0.314 0.671
O 0.946 0.073 0.095
O 0.625 0.062 0.075
O 0.221 0.612 0.102
O 0.373 0.349 0.051
O 0.726 0.280 0.029
O 0.546 0.531 0.036
O 0.971 0.052 0.625
O 0.670 0.030 0.587
O 0.238 0.594 0.596
O 0.402 0.314 0.559
O 0.759 0.255 0.551
O 0.564 0.503 0.534
K has 5 to 8 Br/N/O at 2.62–3.69 Å (uncounted ones from 3.30); Se has 0 to 3 Br/O at 1.61–2.83 Å (uncounted ones from 1.96); N–N contacts of 1.10 Å; Se–Se contacts of 2.26–2.37 Å.
Volume 25.08 Å³/atom. Energy +1.6 meV/atom.
By those neighbours, the K polyhedra share corners and edges with one another and form isolated groups and chains; the Se polyhedra share corners with one another and form isolated groups. All the bonds between cations and anions together form isolated groups and sheets.

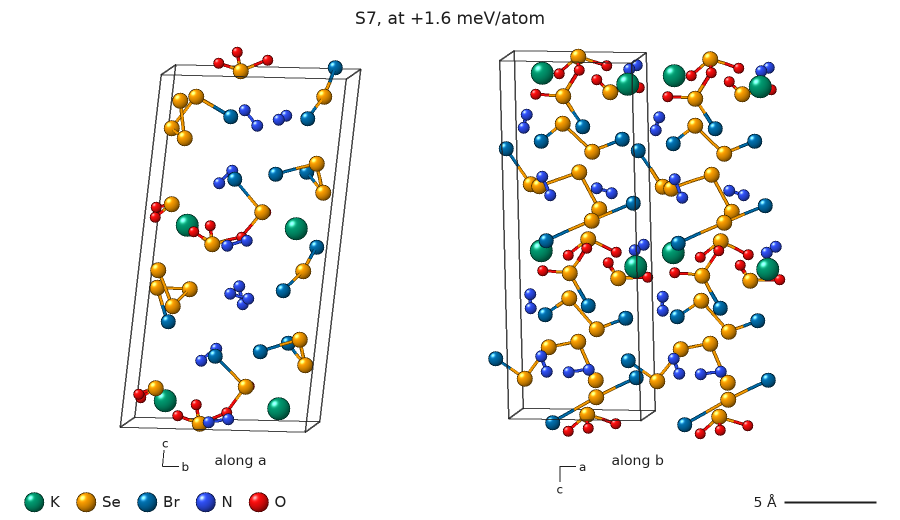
S7, at +1.6 meV/atom, seen along a (left) and along b (right), with its conventional cell outlined. The bonds of K are left out.

S8, with 32 atoms in the cell that was calculated:
P1; a 7.591, b 10.634, c 11.388, α 100.8, β 100.2, γ 109.9
K 0.485 0.129 0.846
K 0.137 0.245 0.123
Se 0.735 0.973 0.177
Se 0.127 0.894 0.925
Se 0.021 0.235 0.822
Se 0.173 0.209 0.461
Se 0.965 0.989 0.584
Se 0.361 0.650 0.958
Se 0.170 0.751 0.046
Se 0.639 0.848 0.975
Se 0.646 0.503 0.122
Se 0.817 0.392 0.210
Br 0.972 0.888 0.266
Br 0.890 0.734 0.746
Br 0.669 0.474 0.917
Br 0.308 0.411 0.631
Br 0.142 0.571 0.271
Br 0.477 0.129 0.143
N 0.641 0.637 0.444
N 0.419 0.850 0.683
N 0.380 0.750 0.615
N 0.553 0.525 0.406
N 0.789 0.378 0.551
N 0.458 0.012 0.429
N 0.509 0.927 0.420
N 0.730 0.318 0.614
O 0.211 0.218 0.898
O 0.869 0.213 0.909
O 0.083 0.260 0.349
O 0.883 0.050 0.705
O 0.197 0.036 0.633
O 0.959 0.127 0.507
K has 5 or 6 Br/N/O at 2.65–3.54 Å; Se has 0 to 3 Br/O at 1.61–2.43 Å (uncounted ones from 1.96); N–N contacts of 1.10 Å; Se–Se contacts of 2.26–2.36 Å.
Volume 25.62 Å³/atom. Energy +1.6 meV/atom.
By those neighbours, the K polyhedra share corners and edges with one another and form chains; the Se polyhedra share corners with one another and form isolated groups. All the bonds between cations and anions together form isolated groups and sheets.

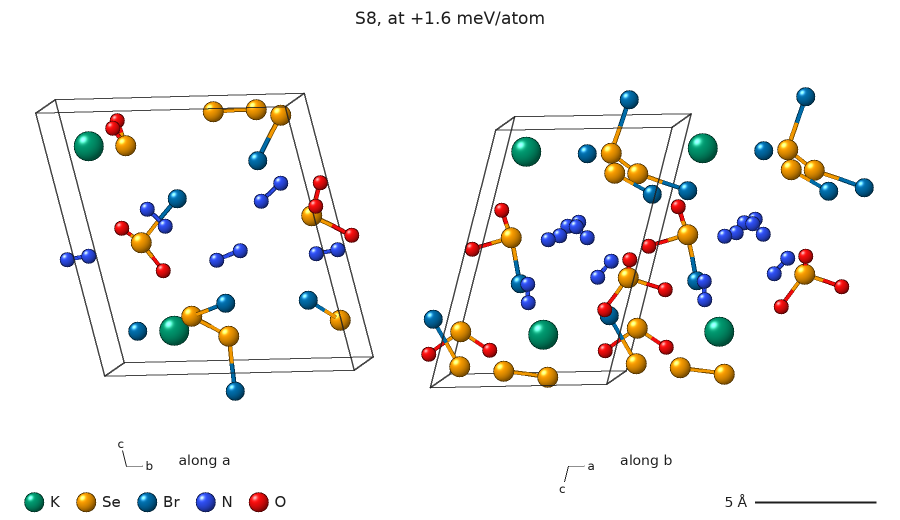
S8, at +1.6 meV/atom, seen along a (left) and along b (right), with its conventional cell outlined. The bonds of K are left out.

S9, with 64 atoms in the cell that was calculated:
P1; a 10.677, b 12.546, c 14.695, α 114.3, β 93.3, γ 110.0
K 0.112 0.658 0.831
K 0.235 0.110 0.010
K 0.112 0.158 0.331
K 0.235 0.610 0.509
Se 0.949 0.441 0.270
Se 0.890 0.517 0.596
Se 0.235 0.421 0.618
Se 0.182 0.305 0.869
Se 0.984 0.763 0.185
Se 0.638 0.644 0.689
Se 0.740 0.091 0.050
Se 0.831 0.801 0.826
Se 0.484 0.363 0.256
Se 0.374 0.496 0.300
Se 0.950 0.941 0.770
Se 0.890 0.017 0.096
Se 0.235 0.921 0.118
Se 0.181 0.804 0.369
Se 0.985 0.264 0.686
Se 0.638 0.143 0.189
Se 0.740 0.591 0.550
Se 0.830 0.300 0.326
Se 0.485 0.864 0.755
Se 0.374 0.997 0.800
Br 0.861 0.606 0.338
Br 0.740 0.807 0.061
Br 0.459 0.774 0.868
Br 0.378 0.476 0.877
Br 0.554 0.191 0.930
Br 0.108 0.292 0.165
Br 0.862 0.107 0.839
Br 0.740 0.308 0.562
Br 0.459 0.274 0.369
Br 0.377 0.975 0.377
Br 0.553 0.691 0.430
Br 0.108 0.792 0.664
N 0.649 0.536 0.078
N 0.822 0.532 0.856
N 0.716 0.466 0.845
N 0.572 0.477 0.104
N 0.438 0.698 0.169
N 0.014 0.460 0.020
N 0.909 0.443 0.029
N 0.371 0.715 0.122
N 0.651 0.035 0.576
N 0.822 0.032 0.356
N 0.716 0.966 0.344
N 0.576 0.979 0.605
N 0.439 0.197 0.669
N 0.017 0.962 0.520
N 0.911 0.943 0.529
N 0.372 0.216 0.623
O 0.193 0.544 0.662
O 0.233 0.884 0.997
O 0.244 0.211 0.883
O 0.057 0.782 0.089
O 0.022 0.404 0.781
O 0.118 0.723 0.233
O 0.193 0.044 0.161
O 0.233 0.384 0.497
O 0.243 0.709 0.382
O 0.058 0.282 0.590
O 0.022 0.903 0.280
O 0.119 0.224 0.734
K has 5 or 6 Br/N/O at 2.63–3.61 Å (uncounted ones from 3.63); Se has 0 to 3 Br/O at 1.61–2.44 Å (uncounted ones from 1.96); N–N contacts of 1.10 Å; Se–Se contacts of 2.27–2.37 Å.
Volume 25.62 Å³/atom. Energy +1.6 meV/atom.
By those neighbours, the K polyhedra share corners and edges with one another and form chains; the Se polyhedra share corners with one another and form isolated groups. All the bonds between cations and anions together form isolated groups and sheets.

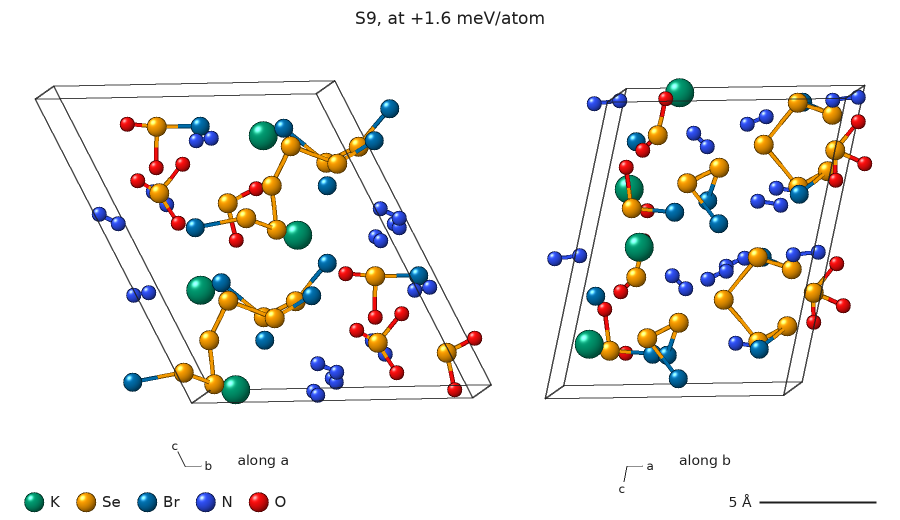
S9, at +1.6 meV/atom, seen along a (left) and along b (right), with its conventional cell outlined. The bonds of K are left out.

S10, with 32 atoms in the cell that was calculated:
P1; a 6.999, b 10.119, c 11.945, α 78.3, β 86.1, γ 82.9
K 0.619 0.902 0.777
K 0.120 0.729 0.091
Se 0.961 0.099 0.225
Se 0.816 0.087 0.928
Se 0.165 0.744 0.805
Se 0.047 0.784 0.416
Se 0.095 0.981 0.579
Se 0.299 0.169 0.974
Se 0.591 0.249 0.991
Se 0.263 0.026 0.157
Se 0.669 0.591 0.979
Se 0.574 0.621 0.158
Br 0.017 0.256 0.339
Br 0.914 0.220 0.743
Br 0.970 0.456 0.001
Br 0.108 0.584 0.559
Br 0.396 0.432 0.224
Br 0.727 0.900 0.133
N 0.641 0.464 0.461
N 0.451 0.179 0.672
N 0.380 0.282 0.642
N 0.689 0.565 0.429
N 0.577 0.534 0.702
N 0.596 0.001 0.411
N 0.514 0.096 0.427
N 0.627 0.633 0.698
O 0.974 0.815 0.865
O 0.343 0.746 0.887
O 0.180 0.747 0.310
O 0.242 0.898 0.688
O 0.889 0.920 0.606
O 0.198 0.886 0.469
K has 6 Br/N/O at 2.68–3.52 Å; Se has 0 to 3 Br/O at 1.61–2.85 Å (uncounted ones from 1.97); N–N contacts of 1.10 Å; Se–Se contacts of 2.26–2.38 Å.
Volume 25.66 Å³/atom. Energy +1.7 meV/atom.
By those neighbours, the K polyhedra share corners with one another and form chains; the Se polyhedra share corners with one another and form isolated groups. All the bonds between cations and anions together form isolated groups and sheets.

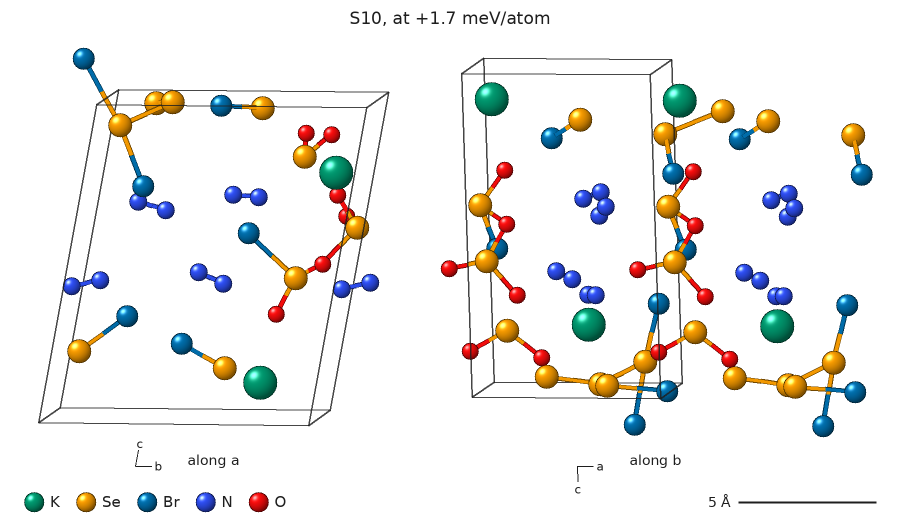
S10, at +1.7 meV/atom, seen along a (left) and along b (right), with its conventional cell outlined. The bonds of K are left out.

S11, with 32 atoms in the cell that was calculated:
P1; a 7.376, b 10.805, c 11.409, α 70.8, β 77.1, γ 75.7
K 0.564 0.941 0.824
K 0.089 0.703 0.146
Se 0.268 0.034 0.185
Se 0.850 0.086 0.920
Se 0.282 0.750 0.784
Se 0.926 0.803 0.479
Se 0.030 0.979 0.611
Se 0.420 0.335 0.948
Se 0.692 0.228 0.038
Se 0.263 0.157 0.980
Se 0.669 0.606 0.971
Se 0.556 0.618 0.171
Br 0.976 0.133 0.285
Br 0.994 0.235 0.736
Br 0.985 0.503 0.993
Br 0.908 0.604 0.649
Br 0.442 0.410 0.261
Br 0.669 0.870 0.117
N 0.939 0.478 0.350
N 0.489 0.224 0.662
N 0.504 0.319 0.589
N 0.901 0.389 0.425
N 0.498 0.655 0.446
N 0.532 0.026 0.411
N 0.424 0.101 0.446
N 0.457 0.621 0.548
O 0.300 0.761 0.922
O 0.419 0.846 0.681
O 0.050 0.749 0.365
O 0.041 0.870 0.762
O 0.804 0.014 0.612
O 0.106 0.851 0.527
K has 5 or 6 Br/N/O at 2.64–3.64 Å (uncounted ones from 3.37); Se has 0 to 3 Br/O at 1.61–2.88 Å (uncounted ones from 2.88); N–N contacts of 1.10 Å; Se–Se contacts of 2.28–2.37 Å.
Volume 25.69 Å³/atom. Energy +1.8 meV/atom.
By those neighbours, the K polyhedra share corners with one another and form chains; the Se polyhedra share corners with one another and form isolated groups. All the bonds between cations and anions together form isolated groups and sheets.

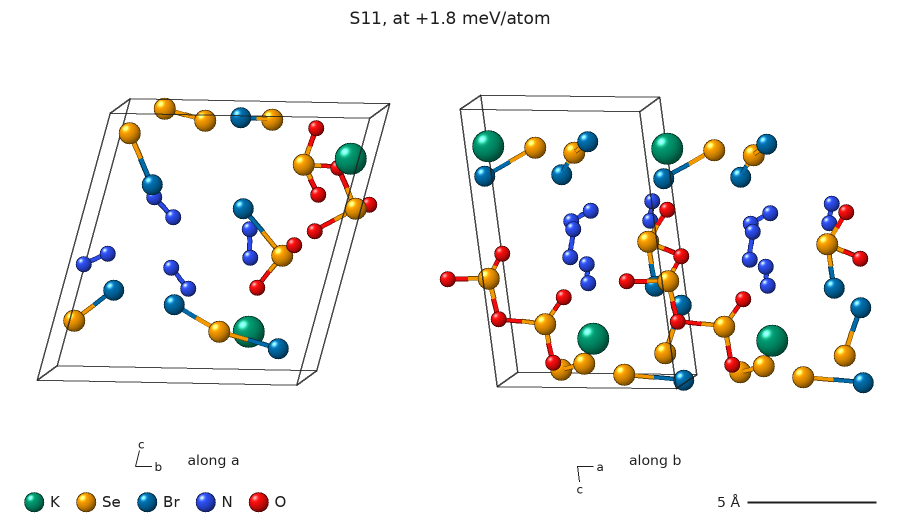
S11, at +1.8 meV/atom, seen along a (left) and along b (right), with its conventional cell outlined. The bonds of K are left out.

S12, with 64 atoms in the cell that was calculated:
P1; a 7.613, b 11.131, c 20.138, α 78.9, β 84.9, γ 71.5
K 0.227 0.160 0.054
K 0.944 0.821 0.076
K 0.283 0.199 0.534
K 0.964 0.804 0.563
Se 0.660 0.863 0.436
Se 0.047 0.118 0.419
Se 0.739 0.128 0.114
Se 0.436 0.589 0.111
Se 0.547 0.380 0.009
Se 0.435 0.115 0.298
Se 0.201 0.017 0.332
Se 0.591 0.081 0.399
Se 0.454 0.900 0.167
Se 0.661 0.863 0.249
Se 0.661 0.856 0.941
Se 0.041 0.118 0.918
Se 0.796 0.132 0.620
Se 0.444 0.599 0.619
Se 0.606 0.380 0.520
Se 0.450 0.121 0.808
Se 0.210 0.025 0.831
Se 0.579 0.076 0.914
Se 0.482 0.924 0.662
Se 0.674 0.871 0.751
Br 0.962 0.795 0.381
Br 0.839 0.307 0.359
Br 0.251 0.786 0.219
Br 0.558 0.412 0.200
Br 0.856 0.658 0.229
Br 0.313 0.875 0.013
Br 0.965 0.801 0.885
Br 0.841 0.309 0.858
Br 0.242 0.834 0.707
Br 0.553 0.443 0.718
Br 0.874 0.672 0.725
Br 0.315 0.899 0.517
N 0.439 0.659 0.376
N 0.230 0.399 0.370
N 0.226 0.488 0.334
N 0.582 0.610 0.392
N 0.086 0.370 0.202
N 0.940 0.563 0.028
N 0.991 0.465 0.017
N 0.101 0.303 0.168
N 0.579 0.620 0.878
N 0.264 0.398 0.890
N 0.186 0.466 0.848
N 0.434 0.648 0.863
N 0.103 0.369 0.701
N 0.964 0.563 0.520
N 0.011 0.465 0.509
N 0.157 0.311 0.660
O 0.961 0.053 0.109
O 0.636 0.048 0.078
O 0.226 0.592 0.104
O 0.387 0.335 0.055
O 0.751 0.267 0.038
O 0.564 0.518 0.042
O 0.949 0.179 0.568
O 0.737 0.025 0.588
O 0.243 0.589 0.608
O 0.407 0.411 0.488
O 0.580 0.273 0.593
O 0.596 0.519 0.559
K has 5 to 7 Br/N/O at 2.61–3.76 Å (uncounted ones from 3.28); Se has 0 to 3 Br/O at 1.60–2.87 Å (uncounted ones from 1.97); N–N contacts of 1.10 Å; Se–Se contacts of 2.29–2.36 Å.
Volume 24.81 Å³/atom. Energy +1.8 meV/atom.
By those neighbours, the K polyhedra share corners and edges with one another and form isolated groups and chains; the Se polyhedra share corners with one another and form isolated groups. All the bonds between cations and anions together form isolated groups and sheets.

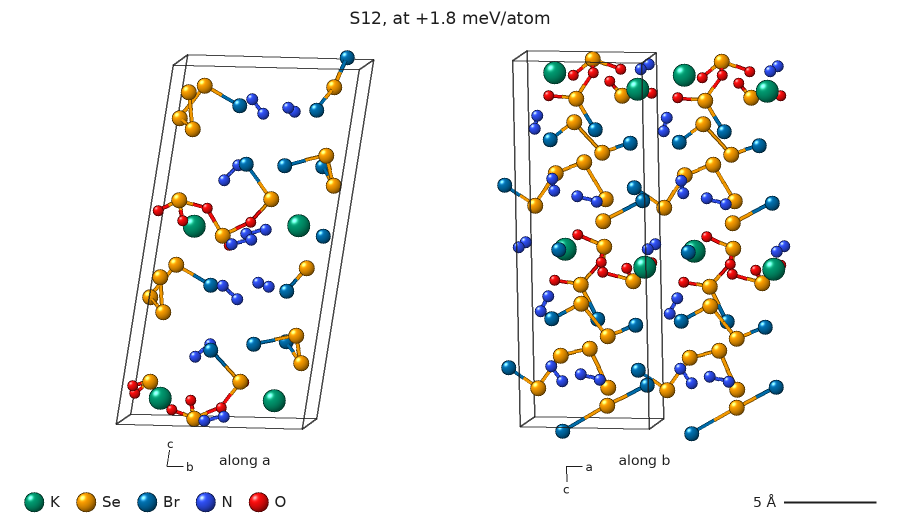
S12, at +1.8 meV/atom, seen along a (left) and along b (right), with its conventional cell outlined. The bonds of K are left out.

S13, with 32 atoms in the cell that was calculated:
P1; a 7.472, b 10.671, c 11.549, α 99.3, β 100.7, γ 110.2
K 0.495 0.113 0.836
K 0.128 0.231 0.106
Se 0.724 0.952 0.172
Se 0.120 0.892 0.923
Se 0.046 0.237 0.811
Se 0.178 0.197 0.444
Se 0.960 0.992 0.579
Se 0.339 0.638 0.951
Se 0.151 0.740 0.039
Se 0.633 0.831 0.975
Se 0.634 0.488 0.105
Se 0.811 0.378 0.193
Br 0.962 0.867 0.268
Br 0.873 0.743 0.746
Br 0.646 0.458 0.901
Br 0.321 0.402 0.603
Br 0.141 0.555 0.253
Br 0.471 0.112 0.132
N 0.621 0.648 0.461
N 0.384 0.825 0.674
N 0.289 0.727 0.608
N 0.607 0.584 0.373
N 0.735 0.358 0.509
N 0.466 0.006 0.431
N 0.491 0.910 0.413
N 0.800 0.349 0.600
O 0.210 0.192 0.888
O 0.886 0.230 0.892
O 0.091 0.246 0.329
O 0.878 0.062 0.692
O 0.197 0.037 0.628
O 0.958 0.121 0.489
K has 5 or 6 Br/N/O at 2.63–3.56 Å; Se has 0 to 3 Br/O at 1.61–2.43 Å (uncounted ones from 1.97); N–N contacts of 1.10 Å; Se–Se contacts of 2.26–2.37 Å.
Volume 25.72 Å³/atom. Energy +2.0 meV/atom.
By those neighbours, the K polyhedra share corners and edges with one another and form chains; the Se polyhedra share corners with one another and form isolated groups. All the bonds between cations and anions together form isolated groups and sheets.

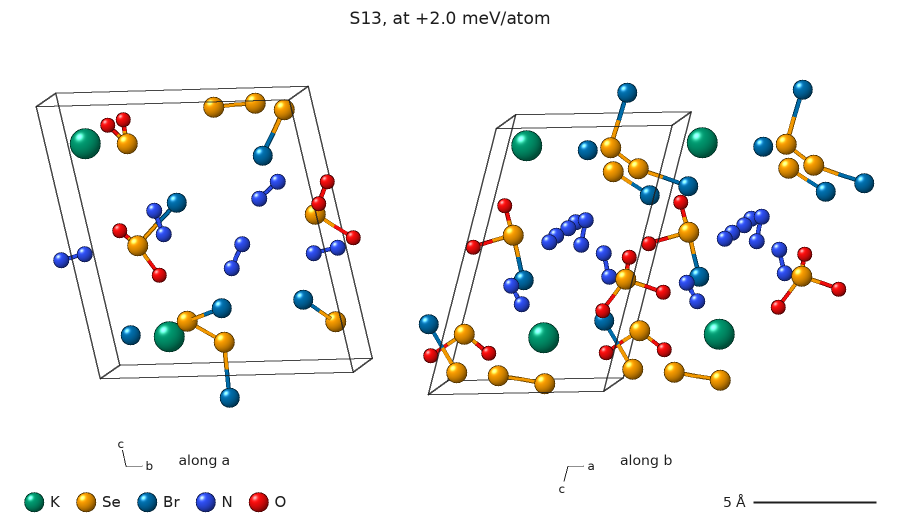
S13, at +2.0 meV/atom, seen along a (left) and along b (right), with its conventional cell outlined. The bonds of K are left out.

S14, with 32 atoms in the cell that was calculated:
P1; a 7.430, b 10.718, c 11.432, α 70.7, β 76.6, γ 75.9
K 0.563 0.934 0.834
K 0.074 0.700 0.159
Se 0.252 0.027 0.190
Se 0.835 0.082 0.931
Se 0.271 0.748 0.797
Se 0.929 0.801 0.488
Se 0.026 0.979 0.620
Se 0.407 0.332 0.953
Se 0.671 0.226 0.048
Se 0.253 0.151 0.985
Se 0.655 0.601 0.983
Se 0.537 0.610 0.183
Br 0.958 0.125 0.289
Br 0.975 0.235 0.748
Br 0.968 0.498 0.005
Br 0.904 0.603 0.660
Br 0.417 0.403 0.268
Br 0.656 0.863 0.132
N 0.913 0.475 0.366
N 0.469 0.213 0.665
N 0.478 0.308 0.590
N 0.875 0.381 0.433
N 0.479 0.643 0.464
N 0.532 0.999 0.418
N 0.421 0.082 0.438
N 0.451 0.611 0.567
O 0.285 0.760 0.935
O 0.412 0.843 0.693
O 0.056 0.745 0.376
O 0.033 0.871 0.772
O 0.802 0.013 0.620
O 0.105 0.850 0.537
K has 5 or 6 Br/N/O at 2.64–3.62 Å (uncounted ones from 3.34); Se has 0 to 3 Br/O at 1.61–2.89 Å (uncounted ones from 2.92); N–N contacts of 1.10 Å; Se–Se contacts of 2.28–2.37 Å.
Volume 25.68 Å³/atom. Energy +2.0 meV/atom.
By those neighbours, the K polyhedra share corners with one another and form chains; the Se polyhedra share corners with one another and form isolated groups. All the bonds between cations and anions together form isolated groups and sheets.

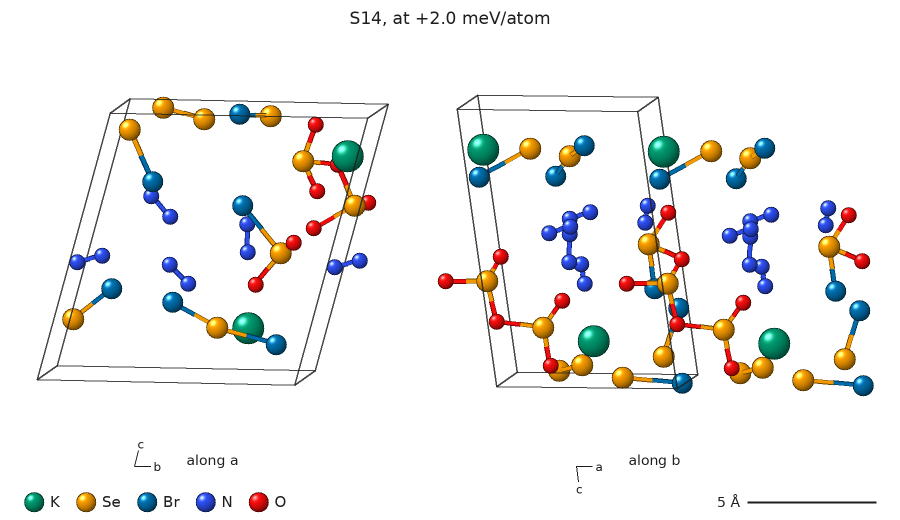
S14, at +2.0 meV/atom, seen along a (left) and along b (right), with its conventional cell outlined. The bonds of K are left out.

S15, with 32 atoms in the cell that was calculated:
P1; a 7.026, b 10.754, c 11.062, α 103.4, β 90.1, γ 100.6
K 0.574 0.777 0.046
K 0.206 0.167 0.159
Se 0.452 0.170 0.843
Se 0.877 0.956 0.880
Se 0.123 0.852 0.190
Se 0.918 0.444 0.278
Se 0.984 0.561 0.044
Se 0.541 0.891 0.610
Se 0.847 0.010 0.692
Se 0.347 0.951 0.780
Se 0.693 0.028 0.326
Se 0.518 0.123 0.480
Br 0.246 0.255 0.726
Br 0.903 0.734 0.801
Br 0.008 0.091 0.421
Br 0.956 0.632 0.449
Br 0.503 0.323 0.424
Br 0.821 0.228 0.028
N 0.776 0.411 0.750
N 0.390 0.626 0.788
N 0.331 0.575 0.694
N 0.864 0.383 0.670
N 0.470 0.622 0.356
N 0.401 0.400 0.073
N 0.411 0.473 0.017
N 0.481 0.681 0.286
O 0.959 0.909 0.123
O 0.334 0.939 0.171
O 0.058 0.358 0.321
O 0.156 0.703 0.060
O 0.786 0.607 0.094
O 0.080 0.524 0.181
K has 7 or 8 Br/N/O at 2.70–3.57 Å; Se has 0 to 3 Br/O at 1.60–2.40 Å; N–N contacts of 1.10 Å; Se–Se contacts of 2.26–2.37 Å.
Volume 24.95 Å³/atom. Energy +2.8 meV/atom.
By those neighbours, the K polyhedra share corners with one another and form chains; the Se polyhedra share corners with one another and form isolated groups. All the bonds between cations and anions together form isolated groups and sheets.

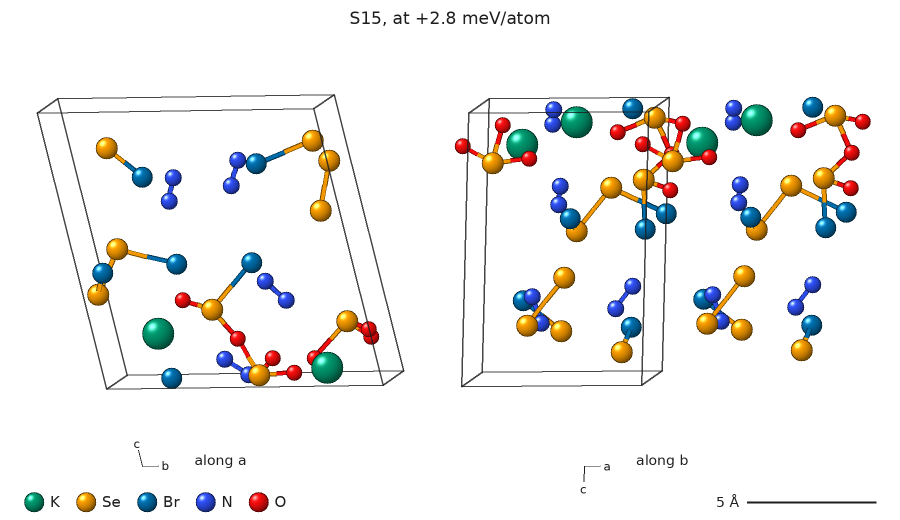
S15, at +2.8 meV/atom, seen along a (left) and along b (right), with its conventional cell outlined. The bonds of K are left out.

S16, with 64 atoms in the cell that was calculated:
P1; a 6.765, b 12.495, c 19.445, α 99.6, β 90.5, γ 95.9
K 0.191 0.356 0.071
K 0.807 0.364 0.375
K 0.691 0.356 0.571
K 0.307 0.365 0.875
Se 0.243 0.139 0.165
Se 0.566 0.464 0.227
Se 0.089 0.979 0.193
Se 0.773 0.029 0.217
Se 0.079 0.179 0.454
Se 0.029 0.979 0.433
Se 0.349 0.486 0.443
Se 0.704 0.966 0.393
Se 0.520 0.973 0.493
Se 0.213 0.244 0.280
Se 0.743 0.139 0.665
Se 0.066 0.464 0.727
Se 0.590 0.979 0.693
Se 0.273 0.029 0.718
Se 0.579 0.179 0.954
Se 0.528 0.979 0.933
Se 0.849 0.486 0.943
Se 0.203 0.966 0.893
Se 0.020 0.972 0.993
Se 0.713 0.244 0.780
Br 0.685 0.537 0.058
Br 0.580 0.911 0.129
Br 0.930 0.413 0.217
Br 0.734 0.195 0.067
Br 0.951 0.788 0.003
Br 0.460 0.159 0.336
Br 0.185 0.537 0.558
Br 0.079 0.911 0.630
Br 0.430 0.413 0.717
Br 0.234 0.195 0.567
Br 0.448 0.789 0.503
Br 0.960 0.160 0.836
N 0.219 0.598 0.119
N 0.309 0.692 0.300
N 0.316 0.781 0.316
N 0.217 0.687 0.134
N 0.784 0.708 0.265
N 0.905 0.610 0.414
N 0.922 0.700 0.427
N 0.871 0.761 0.234
N 0.719 0.598 0.618
N 0.814 0.692 0.797
N 0.815 0.780 0.816
N 0.717 0.687 0.632
N 0.286 0.708 0.765
N 0.407 0.610 0.913
N 0.426 0.700 0.926
N 0.373 0.761 0.734
O 0.433 0.360 0.181
O 0.857 0.216 0.469
O 0.537 0.454 0.309
O 0.187 0.385 0.408
O 0.543 0.433 0.468
O 0.009 0.184 0.309
O 0.933 0.360 0.681
O 0.357 0.216 0.969
O 0.037 0.454 0.809
O 0.687 0.385 0.908
O 0.043 0.434 0.968
O 0.509 0.185 0.809
K has 6 or 8 Br/N/O at 2.59–3.51 Å; Se has 0 to 3 Br/O at 1.63–2.52 Å (uncounted ones from 2.60); N–N contacts of 1.10 Å; Se–Se contacts of 2.30–2.46 Å.
Volume 25.18 Å³/atom. Energy +3.0 meV/atom.
By those neighbours, the K polyhedra share corners and edges with one another and form chains; no two Se share an anion. All the bonds between cations and anions together form isolated groups and sheets.

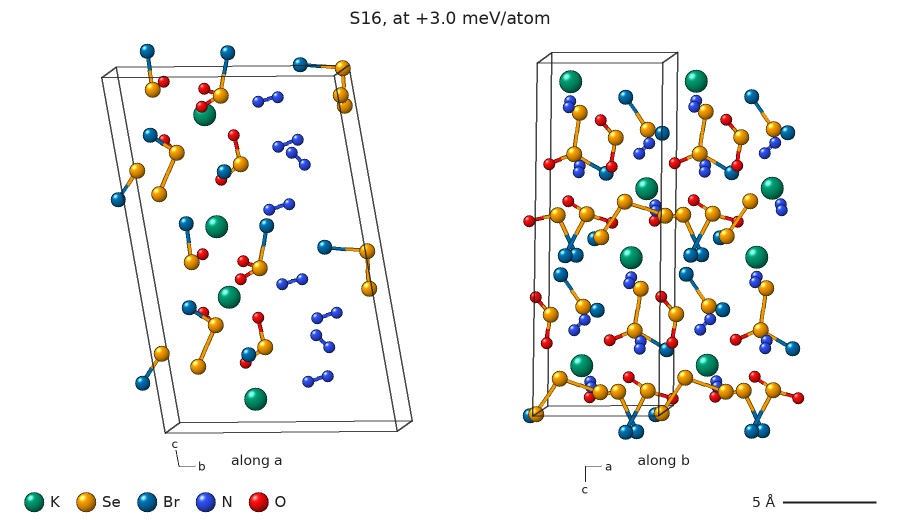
S16, at +3.0 meV/atom, seen along a (left) and along b (right), with its conventional cell outlined. The bonds of K are left out.

S20, with 64 atoms in the cell that was calculated:
P1; a 9.731, b 13.462, c 14.914, α 63.9, β 71.5, γ 80.9
K 0.837 0.305 0.630
K 0.154 0.052 0.810
K 0.799 0.828 0.142
K 0.180 0.495 0.374
Se 0.207 0.798 0.250
Se 0.764 0.161 0.209
Se 0.805 0.999 0.853
Se 0.446 0.295 0.473
Se 0.492 0.986 0.010
Se 0.965 0.954 0.383
Se 0.992 0.115 0.229
Se 0.965 0.813 0.333
Se 0.218 0.063 0.524
Se 0.173 0.882 0.587
Se 0.239 0.286 0.836
Se 0.880 0.708 0.633
Se 0.811 0.520 0.350
Se 0.410 0.831 0.928
Se 0.500 0.478 0.530
Se 0.019 0.522 0.850
Se 0.084 0.605 0.667
Se 0.000 0.336 0.888
Se 0.132 0.645 0.059
Se 0.241 0.488 0.051
Br 0.282 0.697 0.413
Br 0.763 0.103 0.082
Br 0.006 0.155 0.482
Br 0.699 0.259 0.388
Br 0.058 0.828 0.765
Br 0.182 0.320 0.624
Br 0.312 0.248 0.984
Br 0.770 0.608 0.581
Br 0.904 0.641 0.038
Br 0.640 0.751 0.869
Br 0.160 0.357 0.223
Br 0.148 0.911 0.061
N 0.378 0.068 0.216
N 0.606 0.852 0.333
N 0.547 0.865 0.403
N 0.394 0.113 0.258
N 0.607 0.896 0.594
N 0.490 0.115 0.695
N 0.607 0.124 0.678
N 0.532 0.968 0.574
N 0.408 0.660 0.718
N 0.677 0.362 0.810
N 0.629 0.400 0.865
N 0.391 0.627 0.802
N 0.576 0.391 0.094
N 0.463 0.598 0.203
N 0.563 0.627 0.203
N 0.645 0.459 0.075
O 0.898 0.938 0.938
O 0.889 0.115 0.770
O 0.343 0.873 0.831
O 0.639 0.564 0.444
O 0.570 0.364 0.600
O 0.478 0.959 0.903
O 0.905 0.445 0.432
O 0.884 0.642 0.285
O 0.362 0.306 0.392
O 0.644 0.064 0.932
O 0.547 0.867 0.084
O 0.469 0.439 0.434
K has 6 or 7 Br/N/O at 2.60–3.66 Å (uncounted ones from 3.26); Se has 0 to 3 Br/O at 1.61–2.75 Å (uncounted ones from 1.98); N–N contacts of 1.10 Å; Se–Se contacts of 2.24–2.34 Å.
Volume 25.98 Å³/atom. Energy +3.6 meV/atom.
By those neighbours, the K polyhedra share corners and edges with one another and form isolated groups; the Se polyhedra share corners with one another and form isolated groups. All the bonds between cations and anions together form isolated groups and sheets.

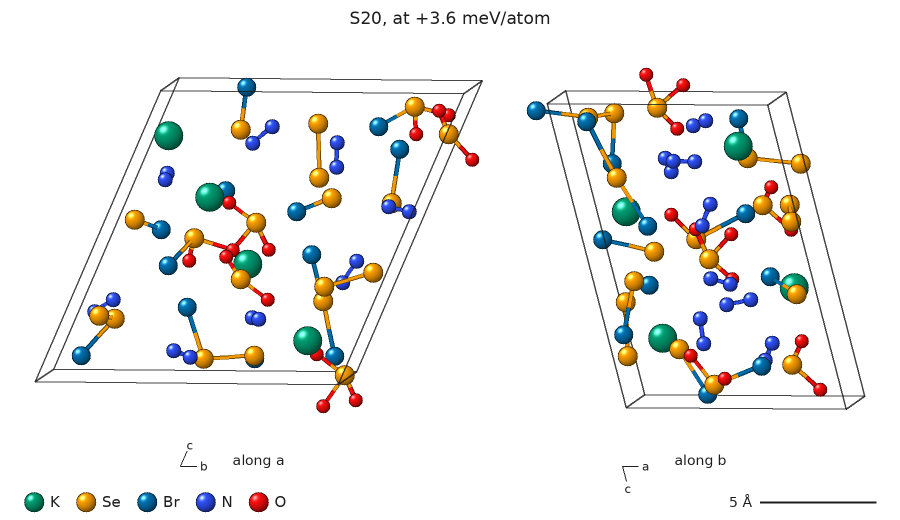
S20, at +3.6 meV/atom, seen along a (left) and along b (right), with its conventional cell outlined. The bonds of K are left out.

S44, with 32 atoms in the cell that was calculated:
P1; a 6.669, b 10.214, c 13.368, α 74.0, β 82.0, γ 71.8
K 0.109 0.196 0.648
K 0.433 0.805 0.635
Se 0.083 0.362 0.868
Se 0.349 0.512 0.547
Se 0.898 0.415 0.018
Se 0.552 0.457 0.980
Se 0.621 0.938 0.813
Se 0.577 0.835 0.998
Se 0.906 0.950 0.523
Se 0.288 0.010 0.042
Se 0.002 0.936 0.029
Se 0.942 0.601 0.762
Br 0.610 0.180 0.491
Br 0.458 0.269 0.104
Br 0.718 0.492 0.600
Br 0.662 0.158 0.825
Br 0.032 0.743 0.175
Br 0.126 0.712 0.840
N 0.912 0.081 0.262
N 0.099 0.344 0.414
N 0.095 0.408 0.333
N 0.024 0.142 0.258
N 0.545 0.559 0.293
N 0.527 0.886 0.396
N 0.515 0.915 0.311
N 0.639 0.512 0.231
O 0.253 0.414 0.650
O 0.384 0.986 0.771
O 0.235 0.678 0.548
O 0.794 0.859 0.622
O 0.081 0.999 0.567
O 0.703 0.653 0.816
K has 7 or 8 Br/N/O at 2.60–3.67 Å; Se has 0 to 3 Br/O at 1.63–2.52 Å (uncounted ones from 2.59); N–N contacts of 1.10 Å; Se–Se contacts of 2.31–2.43 Å.
Volume 25.94 Å³/atom. Energy +5.6 meV/atom.
By those neighbours, the K polyhedra share corners and edges with one another and form chains; no two Se share an anion. All the bonds between cations and anions together form isolated groups and sheets.

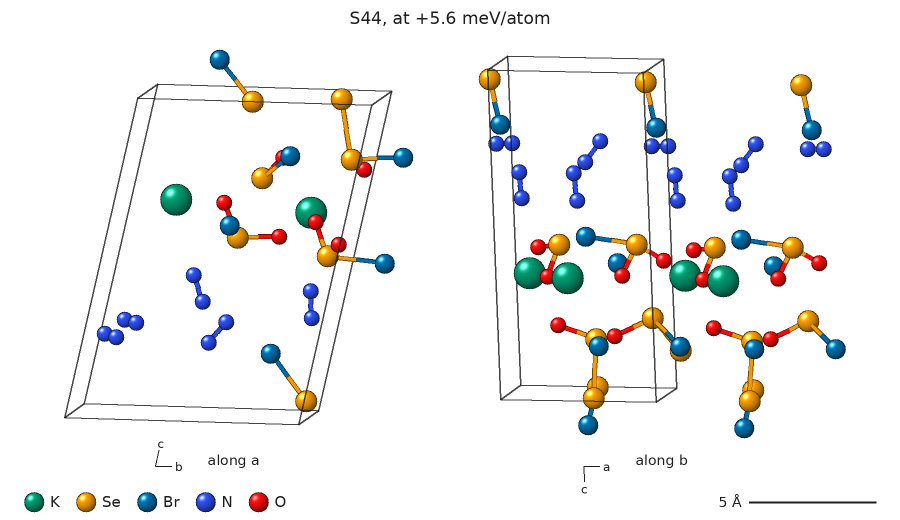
S44, at +5.6 meV/atom, seen along a (left) and along b (right), with its conventional cell outlined. The bonds of K are left out.

S46, with 64 atoms in the cell that was calculated:
P1; a 11.407, b 11.841, c 13.122, α 78.2, β 77.8, γ 77.0
K 0.249 0.946 0.571
K 0.669 0.873 0.492
K 0.749 0.944 0.072
K 0.169 0.872 0.993
Se 0.837 0.093 0.367
Se 0.386 0.347 0.434
Se 0.996 0.866 0.812
Se 0.167 0.762 0.269
Se 0.232 0.006 0.262
Se 0.241 0.366 0.709
Se 0.930 0.346 0.094
Se 0.201 0.176 0.755
Se 0.879 0.676 0.315
Se 0.833 0.510 0.417
Se 0.339 0.090 0.868
Se 0.886 0.347 0.931
Se 0.495 0.867 0.312
Se 0.668 0.761 0.769
Se 0.732 0.006 0.762
Se 0.741 0.369 0.206
Se 0.430 0.344 0.597
Se 0.700 0.180 0.253
Se 0.378 0.677 0.812
Se 0.339 0.509 0.914
Br 0.741 0.194 0.512
Br 0.408 0.147 0.428
Br 0.332 0.664 0.648
Br 0.311 0.643 0.385
Br 0.623 0.562 0.475
Br 0.969 0.944 0.202
Br 0.243 0.192 0.012
Br 0.907 0.147 0.927
Br 0.840 0.662 0.149
Br 0.812 0.643 0.885
Br 0.129 0.556 0.978
Br 0.470 0.942 0.701
N 0.166 0.312 0.254
N 0.073 0.172 0.541
N 0.028 0.264 0.522
N 0.120 0.394 0.282
N 0.920 0.467 0.672
N 0.956 0.810 0.512
N 0.025 0.824 0.551
N 0.962 0.544 0.639
N 0.674 0.322 0.745
N 0.576 0.171 0.038
N 0.532 0.263 0.016
N 0.626 0.400 0.780
N 0.411 0.456 0.176
N 0.458 0.801 0.013
N 0.527 0.816 0.053
N 0.453 0.534 0.145
O 0.956 0.877 0.937
O 0.121 0.919 0.771
O 0.691 0.690 0.672
O 0.885 0.004 0.750
O 0.179 0.962 0.384
O 0.760 0.869 0.707
O 0.455 0.879 0.437
O 0.621 0.918 0.270
O 0.189 0.691 0.173
O 0.385 0.005 0.249
O 0.679 0.960 0.885
O 0.260 0.869 0.207
K has 5 to 8 Br/N/O at 2.66–3.36 Å (uncounted ones from 3.26); Se has 0 to 3 Br/O at 1.61–2.48 Å (uncounted ones from 1.97); N–N contacts of 1.10 Å; Se–Se contacts of 2.25–2.33 Å.
Volume 26.02 Å³/atom. Energy +5.7 meV/atom.
By those neighbours, the K polyhedra share corners and edges with one another and form chains; the Se polyhedra share corners with one another and form isolated groups. All the bonds between cations and anions together form isolated groups and sheets.

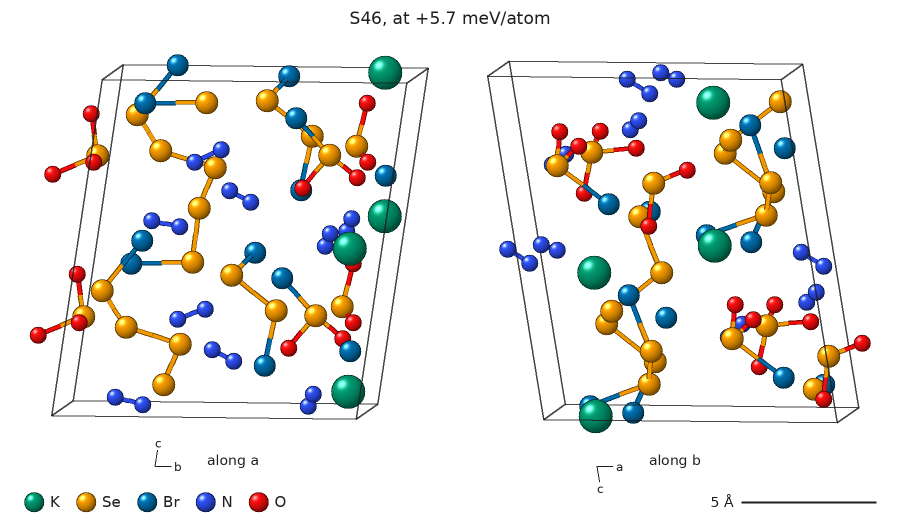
S46, at +5.7 meV/atom, seen along a (left) and along b (right), with its conventional cell outlined. The bonds of K are left out.

S68, with 32 atoms in the cell that was calculated:
P1; a 6.668, b 10.221, c 13.513, α 72.7, β 81.0, γ 71.3
K 0.126 0.195 0.653
K 0.446 0.806 0.632
Se 0.095 0.354 0.864
Se 0.366 0.516 0.543
Se 0.906 0.403 0.013
Se 0.560 0.449 0.975
Se 0.637 0.929 0.811
Se 0.599 0.820 0.996
Se 0.920 0.957 0.522
Se 0.307 0.995 0.040
Se 0.022 0.920 0.029
Se 0.955 0.595 0.757
Br 0.612 0.182 0.491
Br 0.459 0.261 0.099
Br 0.739 0.492 0.593
Br 0.678 0.149 0.823
Br 0.035 0.737 0.183
Br 0.139 0.703 0.836
N 0.890 0.070 0.263
N 0.102 0.320 0.358
N 0.131 0.416 0.367
N 0.022 0.117 0.239
N 0.574 0.555 0.288
N 0.524 0.891 0.395
N 0.504 0.915 0.311
N 0.655 0.500 0.228
O 0.271 0.415 0.645
O 0.397 0.978 0.773
O 0.252 0.682 0.546
O 0.807 0.858 0.619
O 0.086 0.005 0.571
O 0.715 0.647 0.811
K has 6 or 8 Br/N/O at 2.60–3.61 Å; Se has 0 to 3 Br/O at 1.63–2.52 Å (uncounted ones from 2.60); N–N contacts of 1.10 Å; Se–Se contacts of 2.30–2.43 Å.
Volume 25.96 Å³/atom. Energy +6.7 meV/atom.
By those neighbours, the K polyhedra share corners and edges with one another and form chains; no two Se share an anion. All the bonds between cations and anions together form isolated groups and sheets.

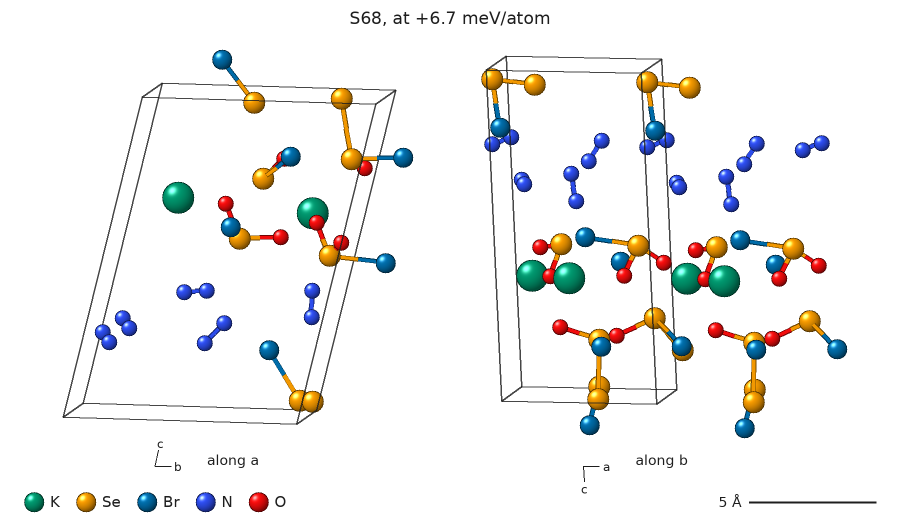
S68, at +6.7 meV/atom, seen along a (left) and along b (right), with its conventional cell outlined. The bonds of K are left out.

The lowest state's formation energy from the elements is -0.433 eV per atom. It lies at +53.9 meV/atom against the lowest mixture of the competing phases that were tried. At 0 K in this potential, KSe5Br3N4O3 is unstable against decomposition into SeO2, Se, K2SeBr6 and N2. In this potential, at 100, 200 and 300 K KSe5Br3N4O3 is unstable, and would split into K2SeBr6, Se, SeO2 and N2 gas; at 450 K it is unstable, and would split into KBr, Se, SeO2, N2 gas and Se2Br2 gas; at 600 K it is unstable, and would split into KBr, Se, N2 gas, Se2Br2 gas and SeO2 gas; at 750 and 900 K it is unstable, and would split into KBr, N2 gas, Se8 gas, Se2Br2 gas and SeO2 gas.
